# Optical properties: ZrBClO3, polymorph S1

The nominal charges in ZrBClO3 are Zr +4, B +3, Cl -1 and O -2.

It is one ordered structure, in space group Pnma.



### Set-up

The cell has 24 atoms, and these vectors in Å, which fix the axes x, y and z and all fractional coordinates: a₁ = (0.0000, -6.3808, 0.0000); a₂ = (-7.2819, 0.0000, 0.0000); a₃ = (0.0000, 0.0000, -7.6926). The ground state is that of r²SCAN+rVV10 in VASP, at 600 eV on a 4×3×3 mesh, with 160 valence electrons.

```
       N       E                     dE             d eps       ncg     rms          rms(c)
DAV:   1    -0.289466914448E+03   -0.28947E+03   -0.73991E+00  3390   0.158E+01    0.299E+00
DAV:   2    -0.289248984349E+03    0.21793E+00   -0.44380E-01  3960   0.576E+00    0.153E+00
DAV:   3    -0.289236806718E+03    0.12178E-01   -0.13517E-01  3540   0.140E+00    0.728E-01
DAV:   4    -0.289238048288E+03   -0.12416E-02   -0.40367E-02  3915   0.158E+00    0.327E-01
DAV:   5    -0.289235500217E+03    0.25481E-02   -0.81997E-03  3780   0.705E-01    0.892E-02
DAV:   6    -0.289235567862E+03   -0.67645E-04   -0.13388E-03  3765   0.174E-01    0.250E-02
DAV:   7    -0.289235579081E+03   -0.11219E-04   -0.13666E-04  3975   0.686E-02    0.295E-02
DAV:   8    -0.289235563478E+03    0.15603E-04   -0.30964E-05  3240   0.484E-02    0.955E-03
DAV:   9    -0.289235563521E+03   -0.42652E-07   -0.14567E-05  1845   0.232E-02
   1 F= -.28923556E+03 E0= -.28923556E+03  d E =-.489116E-12
```

Its density was then held while many empty bands were found on other meshes. ε₂ is the sum of the squared dipoles of all the vertical transitions at each energy, integrated by tetrahedra, and ε₁ follows from it by the Kramers–Kronig relation. This treats electrons and holes as independent, so it has no excitons, no local fields and no transitions that need a phonon. These are the optical run's main settings.

```
ENCUT = 600
NBANDS = 193
ISMEAR = -5
SIGMA = 0.03
METAGGA = R2SCAN
LUSE_VDW = True
BPARAM = 11.95
CPARAM = 0.0093
ICHARG = 11
LOPTICS = True
OMEGAMAX = 120
NEDOS = 12001
CSHIFT = 1e-06
```

### Convergence

On the 4×3×3 mesh VASP's real part begins with the static tensor:

```
  frequency dependent      REAL DIELECTRIC FUNCTION (independent particle, no local field effects) density-density
     E(ev)        X           Y           Z          XY          YZ          ZX
    0.000000    3.552187    3.416032    3.762793   -0.000000    0.000000    0.000000
```

On the 5×4×4 mesh VASP's real part begins with the static tensor:

```
  frequency dependent      REAL DIELECTRIC FUNCTION (independent particle, no local field effects) density-density
     E(ev)        X           Y           Z          XY          YZ          ZX
    0.000000    3.549195    3.414457    3.763161   -0.000000    0.000000    0.000000
```

| Mesh | Distinct points | Bands | Complete to (eV) | Least direct gap (eV) | ε₁(0) along x | Along y | Along z | Mean |
| --- | --- | --- | --- | --- | --- | --- | --- | --- |
| 4×3×3 | 12 | 200 | 25.65 | 4.372 | 3.552 | 3.416 | 3.763 | 3.577 |
| 5×4×4 | 27 | 200 | 25.81 | 4.372 | 3.549 | 3.414 | 3.763 | 3.576 |

A run is complete up to its top band's lowest level, measured from the valence top. VASP rounds the number of bands up to suit its processors, so two meshes can have unlike numbers. The finer mesh is the one used from here on. As a check, the static limit was also summed directly from the dipoles at the mesh's points, as ε = 1 + (8π e²/V) Σ w r²/ΔE, where r² is the squared dipole as a mean over x, y and z, with e² = 14.400 eV Å, V = 357.43 Å³ and w each point's weight with its spins. That gives 3.577, against 3.576 from VASP. Up to 23 eV, where both runs are complete, this sum is 3.422 on the coarser mesh and 3.422 on the finer. The table shows how this sum and the oscillator strengths build up with the transitions' energy.

| Up to (eV) | ε₁(0) so far | Electrons' worth of strength |
| --- | --- | --- |
| 5 | 1.021 | 0.13 |
| 6 | 1.456 | 3.65 |
| 7 | 1.766 | 6.98 |
| 8 | 1.998 | 10.39 |
| 9 | 2.259 | 15.30 |
| 10 | 2.461 | 19.97 |
| 11 | 2.614 | 24.35 |
| 12 | 2.776 | 29.92 |
| 14 | 3.007 | 39.98 |
| 16 | 3.180 | 49.94 |
| 18 | 3.263 | 56.11 |
| 20 | 3.342 | 63.44 |
| 22 | 3.396 | 69.64 |
| 24 | 3.446 | 76.52 |
| 26 | 3.478 | 81.70 |
| 28 | 3.497 | 85.15 |
| 30 | 3.505 | 86.89 |
| all | 3.577 | 108.66 |

A complete set of bands would give about the cell's 160 electrons, so 51 are missing, all in transitions above 25.81 eV. One electron's strength at the energy ΔE adds (4π e² ħ²/mV)/ΔE² = 3.86 eV²/ΔE² to the static permittivity. So the permittivity here is too low, by at most 51 × 3.86/25.81² = 0.30, and by less as far as those transitions lie higher.

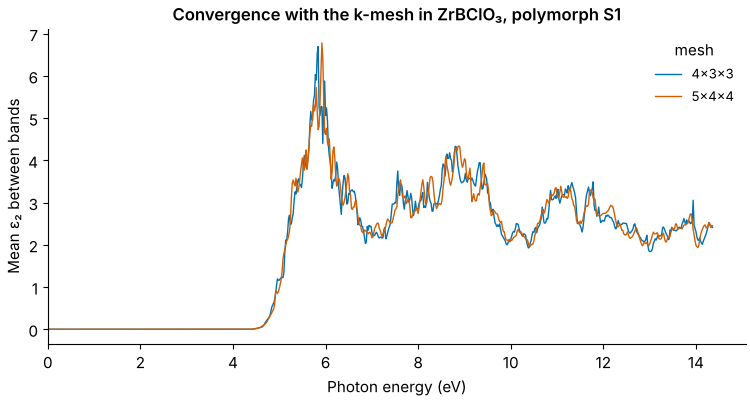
The mean ε₂ of transitions between bands on each k-mesh, as calculated, with no shift and no further smoothing.

### The gap

The band edges were sought on the finer mesh and in a further run at the held density, at Γ and at the band edges' own points. These are VASP's levels in eV round the gap, where the edges and the least direct gap lie.

```
 k-point     1 :       0.0000    0.0000    0.0000
  band No.  band energies     occupation
     79       1.4767      2.00000
     80       1.7308      2.00000
     81       6.1024      0.00000
     82       6.2317      0.00000
 k-point     2 :       0.0000    0.0000    0.3333
  band No.  band energies     occupation
     79       1.4626      2.00000
     80       1.5885      2.00000
     81       6.0064      0.00000
     82       6.0737      0.00000
```

So r²SCAN+rVV10 has the valence top at Γ and the conduction bottom at (0, 0, 0.333), and its gap is 6.0064 − 1.7308 = 4.276 eV. The least direct gap is 4.372 eV, at Γ.

A semilocal functional tends to make gaps too narrow, so the levels were calculated again in the hybrid HSE06. A gap needs fewer k-points than a spectrum does. It was run at 500 eV on a 2×2×2 mesh, with the band edges' own points added at no weight where the mesh lacks them. r²SCAN was run first with the same settings and no rVV10, to give the starting orbitals and a gap to compare with.

```
 k-point     1 :       0.0000    0.0000    0.0000
  band No.  band energies     occupation
     79       1.4895      2.00000
     80       1.7412      2.00000
     81       6.1257      0.00000
     82       6.2531      0.00000
 k-point     9 :       0.0000    0.0000    0.3333
  band No.  band energies     occupation
     79       1.4752      2.00000
     80       1.6003      2.00000
     81       6.0294      0.00000
     82       6.0960      0.00000
```

Its gap is 6.0294 − 1.7412 = 4.288 eV, and its least direct gap among these few points 4.385 eV. The hybrid then took these settings and cycles.

```
ENCUT = 500
NBANDS = 100
GGA = PE
LHFCALC = True
HFSCREEN = 0.20787
PRECFOCK = Fast
```

```
       N       E                     dE             d eps       ncg     rms          rms(c)
DAV:   1    -0.238204583625E+03   -0.23820E+03   -0.61705E+00  2440   0.107E+01    0.265E+00
DAV:   2    -0.238249072679E+03   -0.44489E-01   -0.15031E-01  2760   0.197E+00    0.220E+00
DAV:   3    -0.238251106303E+03   -0.20336E-02   -0.20793E-02  2860   0.689E-01    0.173E+00
DAV:   4    -0.238256048853E+03   -0.49425E-02   -0.91360E-03  2820   0.420E-01    0.135E+00
DAV:   5    -0.238260526821E+03   -0.44780E-02   -0.29166E-03  2260   0.240E-01    0.104E+00
DAV:   6    -0.238263462202E+03   -0.29354E-02   -0.12518E-03  1620   0.156E-01    0.805E-01
DAV:   7    -0.238265593574E+03   -0.21314E-02   -0.93131E-04  1580   0.117E-01    0.624E-01
DAV:   8    -0.238267247309E+03   -0.16537E-02   -0.64122E-04  1560   0.115E-01    0.488E-01
DAV:   9    -0.238269211235E+03   -0.19639E-02   -0.10600E-03  1520   0.122E-01    0.394E-01
DAV:  10    -0.238270265479E+03   -0.10542E-02   -0.44313E-04  1500   0.869E-02    0.314E-01
DAV:  11    -0.238270692320E+03   -0.42684E-03   -0.15458E-04  1500   0.596E-02    0.245E-01
DAV:  12    -0.238271020361E+03   -0.32804E-03   -0.11309E-04  1240   0.510E-02    0.192E-01
DAV:  13    -0.238271357855E+03   -0.33749E-03   -0.20095E-04  1440   0.589E-02    0.157E-01
DAV:  14    -0.238271843172E+03   -0.48532E-03   -0.41421E-04  1380   0.794E-02    0.139E-01
DAV:  15    -0.238271943871E+03   -0.10070E-03   -0.40810E-05  1160   0.417E-02
   1 F= -.23827194E+03 E0= -.23827194E+03  d E =-.738409E-18
```

These are its levels at every point that was run.

```
 k-point     1 :       0.0000    0.0000    0.0000
  band No.  band energies     occupation
     79       0.8388      2.00000
     80       1.0428      2.00000
     81       6.4933      0.00000
     82       6.6281      0.00000
 k-point     2 :       0.5000    0.0000    0.0000
  band No.  band energies     occupation
     79       0.5558      2.00000
     80       0.5558      2.00000
     81       6.5179      0.00000
     82       6.5179      0.00000
 k-point     3 :       0.0000    0.5000    0.0000
  band No.  band energies     occupation
     79       0.8966      2.00000
     80       0.8966      2.00000
     81       6.5433      0.00000
     82       6.5433      0.00000
 k-point     4 :       0.5000    0.5000    0.0000
  band No.  band energies     occupation
     79       0.5279      2.00000
     80       0.5279      2.00000
     81       6.6836      0.00000
     82       6.6836      0.00000
 k-point     5 :       0.0000    0.0000    0.5000
  band No.  band energies     occupation
     79       0.8369      2.00000
     80       0.8369      2.00000
     81       6.4047      0.00000
     82       6.4047      0.00000
 k-point     6 :       0.5000    0.0000    0.5000
  band No.  band energies     occupation
     79       0.5976      2.00000
     80       0.5976      2.00000
     81       6.4910      0.00000
     82       6.4910      0.00000
 k-point     7 :       0.0000    0.5000    0.5000
  band No.  band energies     occupation
     79       0.8397      2.00000
     80       0.8397      2.00000
     81       6.6452      0.00000
     82       6.6452      0.00000
 k-point     8 :       0.5000    0.5000    0.5000
  band No.  band energies     occupation
     79       0.5715      2.00000
     80       0.5715      2.00000
     81       6.7305      0.00000
     82       6.7305      0.00000
 k-point     9 :       0.0000    0.0000    0.3333
  band No.  band energies     occupation
     79       0.8156      2.00000
     80       0.9171      2.00000
     81       6.3938      0.00000
     82       6.4659      0.00000
```

The valence top lies at Γ and the conduction bottom at (0, 0, 0.333), so the gap is 6.3938 − 1.0428 = 5.351 eV. Among these points the least direct gap is 5.450 eV, at Γ. At the same settings the hybrid thus changes the gap by +1.063 eV. Those settings, with no rVV10, a lower cutoff and fewer points, take the gap from r²SCAN+rVV10's 4.276 to 4.288 eV, which no error bar here covers. Against the gap of the spectrum's own bands, HSE06's lies 5.3510 − 4.2756 = 1.0754 eV higher. Moving all their empty levels up by that puts their least direct gap at 4.372 + 1.075 = 5.45 eV.

For an error bar both were run again on a 1×1×1 mesh. First r²SCAN, then HSE06:

```
 k-point     1 :       0.0000    0.0000    0.0000
  band No.  band energies     occupation
     79       1.5210      2.00000
     80       1.7627      2.00000
     81       6.0958      0.00000
     82       6.2254      0.00000
 k-point     2 :       0.0000    0.0000    0.3333
  band No.  band energies     occupation
     79       1.5053      2.00000
     80       1.6239      2.00000
     81       5.9989      0.00000
     82       6.0662      0.00000
```

```
 k-point     1 :       0.0000    0.0000    0.0000
  band No.  band energies     occupation
     79       0.8335      2.00000
     80       1.0288      2.00000
     81       6.4902      0.00000
     82       6.6287      0.00000
 k-point     2 :       0.0000    0.0000    0.3333
  band No.  band energies     occupation
     79       0.7223      2.00000
     80       0.8177      2.00000
     81       6.3697      0.00000
     82       6.4444      0.00000
```

Here the gaps are 5.9989 − 1.7627 = 4.236 eV and 6.3697 − 1.0288 = 5.341 eV, so the hybrid's change is +1.105 eV. HSE06's gaps on the two meshes differ by |5.3510 − 5.3409| = 0.0101 eV.

Heavy atoms' orbitals make up part of the band edges, so r²SCAN was also run with spinors and spin–orbit coupling, self-consistently on a 2×2×2 mesh with the band edges' own points added. Without the coupling it gave edges that are already printed above. These are the edges with it, where each level holds one electron.

```
 k-point     1 :       0.0000    0.0000    0.0000
  band No.  band energies     occupation
    157       1.4905      1.00000
    158       1.4905      1.00000
    159       1.7426      1.00000
    160       1.7426      1.00000
    161       6.1220      0.00000
    162       6.1220      0.00000
    163       6.2529      0.00000
    164       6.2529      0.00000
 k-point     9 :       0.0000    0.0000    0.3333
  band No.  band energies     occupation
    157       1.4767      1.00000
    158       1.4767      1.00000
    159       1.6021      1.00000
    160       1.6021      1.00000
    161       6.0262      0.00000
    162       6.0262      0.00000
    163       6.0944      0.00000
    164       6.0944      0.00000
```

The gap goes from 6.0294 − 1.7412 = 4.288 eV to 6.0262 − 1.7426 = 4.284 eV, a change of -0.005 eV. Added to HSE06's gap, that gives 5.35 eV. The spectrum below leaves the coupling out.

### Which transitions are allowed

A transition's oscillator strength along an axis is f = ΔE |r|² / (ħ²/2m), with r the dipole between its two states, read from VASP's file WAVEDER. It is added up over degenerate levels, for one spin. ħ²/2m is 3.810 eV Å². Here and below, physical constants are CODATA's. V1 is the highest filled band and C1 the lowest empty one. Here a transition counts as allowed if f reaches 0.05 along some axis, as forbidden if it stays under 0.001, and as weak in between. These are the lowest at the points of the further run, among those from at most the 11 highest filled bands to at most the 7 lowest empty ones, with r²SCAN+rVV10's own energies.

At Γ:

| ΔE (eV) | From | To | r² along x, y, z (Å²) | f along x | f along y | f along z | Kind |
| --- | --- | --- | --- | --- | --- | --- | --- |
| 4.372 | V1 (O p 71% and Cl p 26%) | C1 (Zr d 85%) | 0.0000, 0.0000, 0.0000 | 0.0000 | 0.0000 | 0.0000 | forbidden |
| 4.501 | V1 (O p 71% and Cl p 26%) | C2 (Zr d 80% and O p 15%) | 0.0000, 0.0000, 0.0000 | 0.0000 | 0.0000 | 0.0000 | forbidden |
| 4.626 | V2 (Cl p 50% and O p 47%) | C1 (Zr d 85%) | 0.0000, 0.0000, 0.0000 | 0.0000 | 0.0000 | 0.0000 | forbidden |
| 4.687 | V1 (O p 71% and Cl p 26%) | C3 (Zr d 85%) | 0.0000, 0.0000, 0.0000 | 0.0000 | 0.0000 | 0.0000 | forbidden |
| 4.710 | V3 (O p 73% and Cl p 26%) | C1 (Zr d 85%) | 0.0000, 0.0398, 0.0000 | 0.0000 | 0.0492 | 0.0000 | weak |
| 4.722 | V4 (O p 84% and Cl p 15%) | C1 (Zr d 85%) | 0.0000, 0.0000, 0.0000 | 0.0000 | 0.0000 | 0.0000 | forbidden |
| 4.755 | V2 (Cl p 50% and O p 47%) | C2 (Zr d 80% and O p 15%) | 0.0000, 0.0000, 0.0000 | 0.0000 | 0.0000 | 0.0000 | forbidden |
| 4.840 | V3 (O p 73% and Cl p 26%) | C2 (Zr d 80% and O p 15%) | 0.0000, 0.0000, 0.0000 | 0.0000 | 0.0000 | 0.0000 | forbidden |
| 4.852 | V4 (O p 84% and Cl p 15%) | C2 (Zr d 80% and O p 15%) | 0.0000, 0.0000, 0.0000 | 0.0000 | 0.0000 | 0.0000 | forbidden |
| 4.870 | V1 (O p 71% and Cl p 26%) | C4 (Zr d 81% and O p 15%) | 0.0000, 0.0162, 0.0000 | 0.0000 | 0.0207 | 0.0000 | weak |
| 4.897 | V5 (O p 86% and Cl p 12%) | C1 (Zr d 85%) | 0.0000, 0.0000, 0.0000 | 0.0000 | 0.0000 | 0.0000 | forbidden |
| 4.941 | V2 (Cl p 50% and O p 47%) | C3 (Zr d 85%) | 0.0000, 0.0001, 0.0000 | 0.0000 | 0.0002 | 0.0000 | forbidden |

At (0, 0, 0.333):

| ΔE (eV) | From | To | r² along x, y, z (Å²) | f along x | f along y | f along z | Kind |
| --- | --- | --- | --- | --- | --- | --- | --- |
| 4.418 | V1 (O p 62% and Cl p 35%) | C1 (Zr d 88%) | 0.0000, 0.0323, 0.0000 | 0.0000 | 0.0374 | 0.0000 | weak |
| 4.485 | V1 (O p 62% and Cl p 35%) | C2 (Zr d 86%) | 0.0000, 0.0000, 0.0000 | 0.0000 | 0.0000 | 0.0000 | forbidden |
| 4.544 | V2 (Cl p 50% and O p 48%) | C1 (Zr d 88%) | 0.0000, 0.0000, 0.0000 | 0.0000 | 0.0000 | 0.0000 | forbidden |
| 4.611 | V2 (Cl p 50% and O p 48%) | C2 (Zr d 86%) | 0.0000, 0.0408, 0.0000 | 0.0000 | 0.0493 | 0.0000 | weak |
| 4.649 | V3 (O p 68% and Cl p 31%) | C1 (Zr d 88%) | 0.0000, 0.0184, 0.0000 | 0.0000 | 0.0225 | 0.0000 | weak |
| 4.717 | V3 (O p 68% and Cl p 31%) | C2 (Zr d 86%) | 0.0000, 0.0000, 0.0000 | 0.0000 | 0.0000 | 0.0000 | forbidden |
| 4.755 | V4 (O p 92%) | C1 (Zr d 88%) | 0.0000, 0.0011, 0.0000 | 0.0000 | 0.0014 | 0.0000 | weak |
| 4.767 | V5 (O p 88% and Cl p 11%) | C1 (Zr d 88%) | 0.0000, 0.0000, 0.0000 | 0.0000 | 0.0000 | 0.0000 | forbidden |
| 4.814 | V6 (O p 56% and Cl p 41%) | C1 (Zr d 88%) | 0.0000, 0.0000, 0.0000 | 0.0000 | 0.0000 | 0.0000 | forbidden |
| 4.823 | V4 (O p 92%) | C2 (Zr d 86%) | 0.0000, 0.0000, 0.0000 | 0.0000 | 0.0000 | 0.0000 | forbidden |
| 4.834 | V5 (O p 88% and Cl p 11%) | C2 (Zr d 86%) | 0.0000, 0.0147, 0.0000 | 0.0000 | 0.0187 | 0.0000 | weak |
| 4.881 | V6 (O p 56% and Cl p 41%) | C2 (Zr d 86%) | 0.0000, 0.0110, 0.0000 | 0.0000 | 0.0141 | 0.0000 | weak |

The lowest transition, at Γ, goes from O p 71% and Cl p 26% to Zr d 85%. It is forbidden. The lowest allowed one at the points listed lies 0.549 eV higher, at (0, 0, 0.333).

### The spectrum

These are rows of VASP's imaginary part, every 0.1 eV and then every 0.5, on the 5×4×4 mesh, from just under the gap, before any shift.

```
  frequency dependent IMAGINARY DIELECTRIC FUNCTION (independent particle, no local field effects) density-density
     E(ev)      X         Y         Z        XY        YZ        ZX
    4.100000    0.000000    0.000000    0.000000    0.000000    0.000000    0.000000
    4.200000    0.000000    0.000000    0.000000    0.000000    0.000000    0.000000
    4.300000    0.000000    0.000000    0.000000    0.000000    0.000000    0.000000
    4.400000    0.000040    0.005385    0.001377    0.000000    0.000000    0.000000
    4.500000    0.002456    0.032940    0.011234    0.000000    0.000000    0.000000
    4.600000    0.019176    0.099932    0.033857    0.000000    0.000000    0.000000
    4.700000    0.043128    0.246583    0.105506    0.000000    0.000000    0.000000
    4.800000    0.096962    0.451706    0.410011   -0.000000    0.000000    0.000000
    4.900000    0.253524    0.543804    0.881676   -0.000000    0.000000    0.000000
    5.000000    0.554033    1.011585    1.326765    0.000000    0.000000    0.000000
    5.100000    1.046116    1.333005    3.025058    0.000000    0.000000    0.000000
    5.200000    1.639650    1.574788    3.357484    0.000000    0.000000    0.000000
    5.300000    3.278614    2.375696    4.937326    0.000000    0.000000    0.000000
    5.400000    3.300842    1.301971    5.146089    0.000000    0.000000    0.000000
    5.500000    4.169203    1.876957    6.177320   -0.000000    0.000000    0.000000
    5.600000    3.457677    1.500221    6.063818    0.000000    0.000000    0.000000
    5.700000    4.556747    2.507185    7.486543   -0.000000    0.000000    0.000000
    5.800000    3.923637    3.651822   10.195685   -0.000000    0.000000    0.000000
    5.900000    6.162439    2.906614    8.659914    0.000000    0.000000    0.000000
    6.000000    5.469377    3.289560    5.014467    0.000000    0.000000    0.000000
    6.100000    4.146765    2.238468    5.953582    0.000000    0.000000    0.000000
    6.200000    4.088489    2.364691    5.801679    0.000000    0.000000    0.000000
    6.300000    2.953033    3.558853    4.218401    0.000000    0.000000    0.000000
    6.400000    2.873321    3.047193    3.099072    0.000000    0.000000    0.000000
    6.500000    2.987770    4.462923    3.384163   -0.000000    0.000000    0.000000
    6.600000    2.152175    3.649154    2.714900    0.000000    0.000000    0.000000
    6.700000    2.553722    2.864371    2.575045    0.000000    0.000000    0.000000
    6.800000    2.263600    2.983140    1.739862   -0.000000    0.000000    0.000000
    6.900000    2.313744    3.068241    1.618843   -0.000000    0.000000    0.000000
    7.000000    2.409345    2.488315    1.610335    0.000000    0.000000    0.000000
    7.100000    3.309217    2.569363    1.608761   -0.000000    0.000000    0.000000
    7.200000    2.929573    2.260490    1.608782   -0.000000    0.000000    0.000000
    7.300000    3.074215    2.253044    1.937896    0.000000    0.000000    0.000000
    7.400000    3.445900    1.953764    2.052392   -0.000000    0.000000    0.000000
    7.500000    4.102343    1.951965    2.371207   -0.000000    0.000000    0.000000
    7.600000    5.771760    2.115719    2.481780   -0.000000    0.000000    0.000000
    7.700000    4.528090    2.553853    2.333631    0.000000    0.000000    0.000000
    7.800000    4.189094    2.853456    2.101541   -0.000000    0.000000    0.000000
    7.900000    3.983931    2.457409    1.742697   -0.000000    0.000000    0.000000
    8.000000    3.901470    2.530660    1.760026   -0.000000    0.000000    0.000000
    8.100000    5.411220    2.845648    2.446268   -0.000000    0.000000    0.000000
    8.200000    4.018225    3.056914    2.348712    0.000000    0.000000    0.000000
    8.300000    4.404012    3.481784    2.919840   -0.000000    0.000000    0.000000
    8.400000    3.358227    2.520489    2.668966    0.000000    0.000000    0.000000
    8.500000    3.452344    2.709642    2.697446   -0.000000    0.000000    0.000000
    8.600000    5.612599    2.862143    3.926575    0.000000    0.000000    0.000000
    8.700000    4.054216    2.717322    3.429338    0.000000    0.000000    0.000000
    8.800000    5.658686    2.729643    4.517457    0.000000    0.000000    0.000000
    8.900000    6.180684    2.757994    4.206947    0.000000    0.000000    0.000000
    9.000000    4.703716    3.686858    3.664832    0.000000    0.000000    0.000000
    9.100000    3.340745    4.329170    3.513981    0.000000    0.000000    0.000000
    9.200000    2.816106    3.532245    3.447676   -0.000000    0.000000    0.000000
    9.300000    2.768535    3.622734    3.312331    0.000000    0.000000    0.000000
    9.400000    2.522714    5.444067    3.547403    0.000000    0.000000    0.000000
    9.500000    2.339332    4.717911    3.368966    0.000000    0.000000    0.000000
    9.600000    2.120945    3.258527    2.741480    0.000000    0.000000    0.000000
    9.700000    2.011230    2.775831    3.464860   -0.000000    0.000000    0.000000
    9.800000    1.777126    2.758742    3.257539    0.000000    0.000000    0.000000
    9.900000    1.702437    2.151707    2.537686    0.000000    0.000000    0.000000
   10.000000    1.663535    1.913007    2.729419    0.000000    0.000000    0.000000
   10.100000    1.701808    2.055500    2.862806    0.000000    0.000000    0.000000
   10.200000    1.842118    2.139133    2.884934    0.000000    0.000000    0.000000
   10.300000    1.681544    2.316332    2.575612   -0.000000    0.000000    0.000000
   10.400000    1.533111    1.815792    2.502270   -0.000000    0.000000    0.000000
   10.500000    1.456542    2.116325    2.694538    0.000000    0.000000    0.000000
   10.600000    1.555444    2.897807    3.055298   -0.000000    0.000000    0.000000
   10.700000    2.128140    2.733758    3.692763   -0.000000    0.000000    0.000000
   10.800000    2.292149    2.614167    4.209644   -0.000000    0.000000    0.000000
   10.900000    2.617602    2.745882    4.115622    0.000000    0.000000    0.000000
   11.000000    3.301976    2.914453    3.318526    0.000000    0.000000    0.000000
   11.100000    3.562668    3.097611    3.136843    0.000000    0.000000    0.000000
   11.200000    3.718445    2.750361    2.995098    0.000000    0.000000    0.000000
   11.300000    4.143215    2.289106    3.278407    0.000000    0.000000    0.000000
   11.400000    3.203813    2.265499    2.848804   -0.000000    0.000000    0.000000
   11.500000    3.069566    2.328298    2.462514   -0.000000    0.000000    0.000000
   11.600000    2.798449    3.258033    2.420958   -0.000000    0.000000    0.000000
   11.700000    3.032896    4.509942    2.405245    0.000000    0.000000    0.000000
   11.800000    2.796158    4.142560    2.358676    0.000000    0.000000    0.000000
   11.900000    2.470313    3.299501    2.305584    0.000000    0.000000    0.000000
   12.000000    2.585893    3.101569    2.537245    0.000000    0.000000    0.000000
   12.100000    2.319967    3.494321    2.579977    0.000000    0.000000    0.000000
   12.200000    2.542954    3.490219    2.762313    0.000000    0.000000    0.000000
   12.300000    1.930390    3.120869    2.231537   -0.000000    0.000000    0.000000
   12.400000    1.673855    3.252768    2.085983    0.000000    0.000000    0.000000
   12.500000    1.725623    3.066692    1.940022    0.000000    0.000000    0.000000
   12.600000    1.887472    2.798381    1.817369    0.000000    0.000000    0.000000
   12.700000    2.292801    2.774187    2.093186    0.000000    0.000000    0.000000
   12.800000    1.815314    2.397883    2.095444    0.000000    0.000000    0.000000
   12.900000    1.829197    2.290773    1.973320    0.000000    0.000000    0.000000
   13.000000    1.788698    2.127136    2.117514    0.000000    0.000000    0.000000
   13.100000    1.918959    2.633630    2.213784   -0.000000    0.000000    0.000000
   13.200000    1.810791    2.540975    2.022789    0.000000    0.000000    0.000000
   13.300000    1.775406    2.919882    2.192330    0.000000    0.000000    0.000000
   13.400000    1.728495    2.501438    2.396798    0.000000    0.000000    0.000000
   13.500000    1.969213    2.525310    2.718527    0.000000    0.000000    0.000000
   13.600000    1.833131    2.274797    3.094746   -0.000000    0.000000    0.000000
   13.700000    1.863718    2.432443    2.826320    0.000000    0.000000    0.000000
   13.800000    2.099627    2.418619    2.996101   -0.000000    0.000000    0.000000
   13.900000    2.701616    2.379765    3.150204    0.000000    0.000000    0.000000
   14.000000    1.823968    2.156830    1.985302    0.000000    0.000000    0.000000
   14.100000    2.103907    2.414609    2.190399   -0.000000    0.000000    0.000000
   14.200000    2.093846    2.916678    2.466468    0.000000    0.000000    0.000000
   14.300000    1.964132    2.829181    2.672922    0.000000    0.000000    0.000000
   14.500000    2.347723    2.640635    2.332229    0.000000    0.000000    0.000000
   15.000000    2.229019    2.305501    1.975015   -0.000000    0.000000    0.000000
   15.500000    1.623329    2.043702    1.527810    0.000000    0.000000    0.000000
   16.000000    1.135291    1.897124    1.328322    0.000000    0.000000    0.000000
   16.500000    1.078425    1.171240    1.163092   -0.000000    0.000000    0.000000
   17.000000    0.914605    1.203765    0.820782   -0.000000    0.000000    0.000000
   17.500000    1.001166    1.001363    1.140485    0.000000    0.000000    0.000000
   18.000000    1.431366    1.208900    1.241484    0.000000    0.000000    0.000000
   18.500000    1.051285    1.714361    1.295812    0.000000    0.000000    0.000000
   19.000000    0.887908    1.393786    0.972121   -0.000000    0.000000    0.000000
   19.500000    0.803406    1.631995    1.026940   -0.000000    0.000000    0.000000
   20.000000    0.865491    1.466361    0.830430    0.000000    0.000000    0.000000
   20.500000    0.940856    1.107025    0.726391    0.000000    0.000000    0.000000
   21.000000    0.879214    1.009889    0.816066    0.000000    0.000000    0.000000
   21.500000    0.840288    0.805265    0.891865    0.000000    0.000000    0.000000
   22.000000    0.735221    0.918332    1.009327    0.000000    0.000000    0.000000
   22.500000    0.852534    1.007375    0.947887    0.000000    0.000000    0.000000
   23.000000    0.764706    0.925869    0.869226    0.000000    0.000000    0.000000
   23.500000    0.970512    1.035764    1.008679    0.000000    0.000000    0.000000
```

Every transition under 30 eV was moved up by the 1.075 eV that brings the gap to HSE06's, with its dipole kept, and ε₁ was found again. That takes the mean static permittivity from 3.58 to 3.30, with principal values from 3.18 to 3.46.

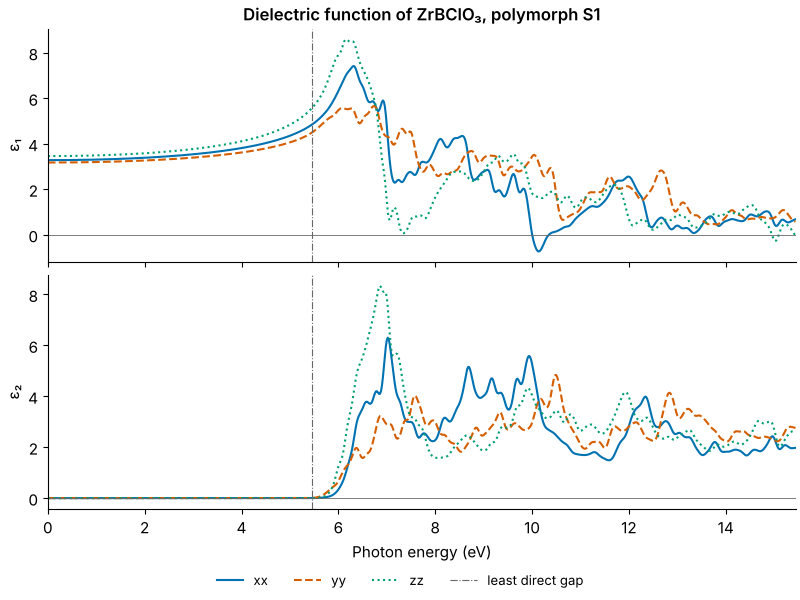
The real (top) and imaginary (bottom) diagonal parts of the dielectric tensor from independent transitions in r²SCAN+rVV10, moved up by 1.08 eV to HSE06's gap, smoothed by 0.05 eV.

The table gives the tensor that results, in the axes above, each value as a mean over 0.02 eV. The complex index is n + ik = √ε, the absorption coefficient is α = 4πk/λ, and the reflectance face on is |(√ε − 1)/(√ε + 1)|². In the table n, k and α are those of the mean of the tensor's diagonal, and R is the mean over its three principal polarisations.

| Energy (eV) | ε₁ xx | ε₁ yy | ε₁ zz | ε₂ xx | ε₂ yy | ε₂ zz | n | k | α (1/µm) | R (%) |
| --- | --- | --- | --- | --- | --- | --- | --- | --- | --- | --- |
| 0.0 | 3.28 | 3.18 | 3.46 | 0.00 | 0.00 | 0.00 | 1.818 | 0.000 | 0.00 | 8.4 |
| 0.5 | 3.29 | 3.18 | 3.47 | 0.00 | 0.00 | 0.00 | 1.819 | 0.000 | 0.00 | 8.4 |
| 1.0 | 3.30 | 3.20 | 3.49 | 0.00 | 0.00 | 0.00 | 1.825 | 0.000 | 0.00 | 8.5 |
| 1.5 | 3.34 | 3.22 | 3.53 | 0.00 | 0.00 | 0.00 | 1.834 | 0.000 | 0.00 | 8.7 |
| 2.0 | 3.38 | 3.26 | 3.58 | 0.00 | 0.00 | 0.00 | 1.847 | 0.000 | 0.00 | 8.8 |
| 2.5 | 3.45 | 3.32 | 3.66 | 0.00 | 0.00 | 0.00 | 1.864 | 0.000 | 0.00 | 9.1 |
| 3.0 | 3.54 | 3.39 | 3.77 | 0.00 | 0.00 | 0.00 | 1.888 | 0.000 | 0.00 | 9.5 |
| 3.5 | 3.65 | 3.49 | 3.91 | 0.00 | 0.00 | 0.00 | 1.919 | 0.000 | 0.00 | 9.9 |
| 4.0 | 3.81 | 3.62 | 4.11 | 0.00 | 0.00 | 0.00 | 1.961 | 0.000 | 0.00 | 10.5 |
| 4.5 | 4.03 | 3.79 | 4.39 | 0.00 | 0.00 | 0.00 | 2.018 | 0.000 | 0.00 | 11.4 |
| 4.6 | 4.08 | 3.84 | 4.46 | 0.00 | 0.00 | 0.00 | 2.032 | 0.000 | 0.00 | 11.6 |
| 4.7 | 4.14 | 3.89 | 4.54 | 0.00 | 0.00 | 0.00 | 2.047 | 0.000 | 0.00 | 11.8 |
| 4.8 | 4.21 | 3.94 | 4.63 | 0.00 | 0.00 | 0.00 | 2.064 | 0.000 | 0.00 | 12.0 |
| 4.9 | 4.28 | 4.00 | 4.73 | 0.00 | 0.00 | 0.00 | 2.082 | 0.000 | 0.00 | 12.3 |
| 5.0 | 4.35 | 4.06 | 4.83 | 0.00 | 0.00 | 0.00 | 2.101 | 0.000 | 0.00 | 12.6 |
| 5.1 | 4.44 | 4.13 | 4.96 | 0.00 | 0.00 | 0.00 | 2.123 | 0.000 | 0.00 | 12.9 |
| 5.2 | 4.53 | 4.21 | 5.09 | 0.00 | 0.00 | 0.00 | 2.148 | 0.000 | 0.00 | 13.3 |
| 5.3 | 4.64 | 4.30 | 5.25 | 0.00 | 0.00 | 0.00 | 2.175 | 0.000 | 0.00 | 13.7 |
| 5.4 | 4.76 | 4.42 | 5.44 | 0.00 | 0.00 | 0.00 | 2.208 | 0.000 | 0.00 | 14.1 |
| 5.5 | 4.91 | 4.56 | 5.67 | 0.00 | 0.01 | 0.00 | 2.246 | 0.001 | 0.07 | 14.7 |
| 5.6 | 5.08 | 4.73 | 5.96 | 0.01 | 0.04 | 0.01 | 2.293 | 0.005 | 0.26 | 15.4 |
| 5.7 | 5.29 | 4.94 | 6.33 | 0.02 | 0.14 | 0.05 | 2.350 | 0.015 | 0.87 | 16.2 |
| 5.8 | 5.55 | 5.13 | 6.86 | 0.05 | 0.30 | 0.15 | 2.418 | 0.034 | 2.01 | 17.1 |
| 5.9 | 5.90 | 5.22 | 7.44 | 0.13 | 0.46 | 0.50 | 2.489 | 0.073 | 4.36 | 18.1 |
| 6.0 | 6.31 | 5.51 | 7.96 | 0.31 | 0.62 | 1.72 | 2.573 | 0.172 | 10.44 | 19.5 |
| 6.1 | 6.76 | 5.56 | 8.46 | 0.65 | 1.08 | 1.53 | 2.640 | 0.206 | 12.73 | 20.4 |
| 6.2 | 7.27 | 5.44 | 8.43 | 1.28 | 1.24 | 3.19 | 2.678 | 0.355 | 22.33 | 21.3 |
| 6.3 | 7.52 | 5.58 | 8.71 | 1.82 | 1.67 | 3.63 | 2.731 | 0.434 | 27.73 | 22.3 |
| 6.4 | 6.90 | 4.75 | 7.84 | 3.31 | 2.06 | 4.95 | 2.632 | 0.653 | 42.38 | 22.3 |
| 6.5 | 6.64 | 5.15 | 7.34 | 3.36 | 1.41 | 5.37 | 2.607 | 0.648 | 42.72 | 22.2 |
| 6.6 | 5.71 | 5.20 | 6.81 | 3.79 | 1.82 | 5.79 | 2.543 | 0.747 | 50.00 | 22.3 |
| 6.7 | 5.97 | 5.88 | 6.37 | 3.49 | 1.98 | 6.72 | 2.586 | 0.786 | 53.35 | 23.4 |
| 6.8 | 5.20 | 5.81 | 5.58 | 4.75 | 2.89 | 7.82 | 2.558 | 1.008 | 69.45 | 25.3 |
| 6.9 | 6.05 | 4.35 | 2.11 | 3.90 | 3.22 | 8.02 | 2.315 | 1.090 | 76.23 | 25.1 |
| 7.0 | 5.23 | 4.14 | 1.28 | 6.82 | 2.87 | 10.40 | 2.359 | 1.420 | 100.74 | 28.9 |
| 7.1 | 2.57 | 3.86 | 1.25 | 5.37 | 3.44 | 5.24 | 1.987 | 1.178 | 84.80 | 23.8 |
| 7.2 | 2.37 | 4.13 | 1.13 | 3.29 | 2.10 | 5.37 | 1.863 | 0.963 | 70.29 | 20.0 |
| 7.3 | 2.04 | 4.79 | -0.39 | 3.81 | 2.37 | 4.56 | 1.778 | 1.007 | 74.50 | 22.8 |
| 7.4 | 2.70 | 4.04 | -0.02 | 2.98 | 3.18 | 3.86 | 1.769 | 0.944 | 70.80 | 20.3 |
| 7.5 | 2.88 | 4.90 | 0.78 | 3.04 | 3.39 | 3.06 | 1.886 | 0.839 | 63.77 | 18.4 |
| 7.6 | 2.34 | 3.37 | 0.68 | 2.66 | 3.95 | 3.10 | 1.732 | 0.934 | 71.96 | 18.0 |
| 7.7 | 3.40 | 2.88 | 1.03 | 2.39 | 3.61 | 2.78 | 1.767 | 0.828 | 64.65 | 16.4 |
| 7.8 | 3.16 | 2.85 | 0.61 | 2.52 | 2.64 | 2.35 | 1.665 | 0.751 | 59.37 | 14.9 |
| 7.9 | 3.35 | 3.18 | 1.20 | 2.13 | 3.01 | 1.73 | 1.736 | 0.660 | 52.82 | 12.8 |
| 8.0 | 3.77 | 2.74 | 1.66 | 2.19 | 3.06 | 1.55 | 1.771 | 0.640 | 51.86 | 12.6 |
| 8.1 | 4.40 | 2.62 | 1.99 | 2.67 | 2.36 | 1.57 | 1.834 | 0.600 | 49.26 | 12.6 |
| 8.2 | 3.86 | 2.74 | 2.30 | 3.29 | 2.58 | 1.65 | 1.851 | 0.678 | 56.38 | 13.6 |
| 8.3 | 3.90 | 2.69 | 2.70 | 2.89 | 2.04 | 1.70 | 1.857 | 0.595 | 50.06 | 12.6 |
| 8.4 | 4.39 | 2.78 | 2.80 | 3.42 | 2.21 | 2.04 | 1.938 | 0.659 | 56.15 | 14.3 |
| 8.5 | 4.30 | 2.89 | 2.82 | 3.58 | 1.80 | 2.17 | 1.939 | 0.649 | 55.92 | 14.1 |
| 8.6 | 4.40 | 3.41 | 2.74 | 4.29 | 1.97 | 2.33 | 2.006 | 0.714 | 62.22 | 15.7 |
| 8.7 | 2.88 | 3.63 | 2.41 | 5.63 | 2.30 | 2.54 | 1.944 | 0.897 | 79.13 | 17.9 |
| 8.8 | 2.26 | 3.71 | 2.31 | 4.30 | 2.72 | 2.34 | 1.860 | 0.838 | 74.76 | 16.6 |
| 8.9 | 2.43 | 2.90 | 2.40 | 3.86 | 2.72 | 1.96 | 1.790 | 0.795 | 71.73 | 14.9 |
| 9.0 | 2.79 | 3.42 | 2.80 | 4.07 | 2.48 | 1.83 | 1.884 | 0.742 | 67.66 | 15.1 |
| 9.1 | 3.09 | 3.54 | 3.24 | 4.19 | 2.63 | 1.95 | 1.961 | 0.746 | 68.81 | 16.0 |
| 9.2 | 1.59 | 3.43 | 3.01 | 4.91 | 2.87 | 2.21 | 1.863 | 0.893 | 83.25 | 17.9 |
| 9.3 | 2.09 | 3.50 | 3.67 | 3.96 | 3.35 | 2.47 | 1.947 | 0.838 | 78.96 | 17.6 |
| 9.4 | 1.49 | 2.37 | 3.11 | 4.34 | 3.12 | 2.83 | 1.798 | 0.954 | 90.87 | 18.2 |
| 9.5 | 1.97 | 2.96 | 3.29 | 3.41 | 2.62 | 2.76 | 1.837 | 0.798 | 76.79 | 15.8 |
| 9.6 | 2.83 | 3.16 | 3.71 | 3.68 | 2.93 | 2.88 | 1.969 | 0.804 | 78.21 | 16.9 |
| 9.7 | 1.64 | 2.80 | 3.10 | 5.08 | 2.80 | 3.70 | 1.886 | 1.023 | 100.61 | 19.8 |
| 9.8 | 2.13 | 2.79 | 3.31 | 4.22 | 2.67 | 3.67 | 1.898 | 0.927 | 92.06 | 18.2 |
| 9.9 | 1.51 | 3.08 | 2.54 | 5.63 | 2.68 | 4.50 | 1.906 | 1.120 | 112.39 | 21.7 |
| 10.0 | -0.38 | 3.46 | 1.73 | 5.27 | 2.78 | 4.07 | 1.725 | 1.171 | 118.68 | 23.5 |
| 10.1 | -0.93 | 3.30 | 1.63 | 4.42 | 3.80 | 3.60 | 1.657 | 1.189 | 121.68 | 24.4 |
| 10.2 | -0.70 | 2.57 | 1.47 | 3.34 | 4.18 | 3.68 | 1.582 | 1.180 | 121.94 | 24.0 |
| 10.3 | -0.12 | 2.59 | 1.72 | 2.79 | 3.41 | 3.02 | 1.545 | 0.995 | 103.83 | 19.3 |
| 10.4 | 0.09 | 3.22 | 1.84 | 2.55 | 4.08 | 3.02 | 1.638 | 0.982 | 103.50 | 19.3 |
| 10.5 | 0.11 | 1.23 | 1.69 | 2.48 | 5.37 | 3.61 | 1.575 | 1.213 | 129.06 | 22.7 |
| 10.6 | 0.24 | 0.28 | 1.28 | 2.25 | 4.24 | 3.13 | 1.390 | 1.154 | 123.99 | 21.2 |
| 10.7 | 0.41 | 0.80 | 1.84 | 2.18 | 3.29 | 2.93 | 1.414 | 0.990 | 107.36 | 17.6 |
| 10.8 | 0.38 | 0.90 | 1.43 | 1.86 | 2.79 | 3.40 | 1.367 | 0.982 | 107.47 | 17.1 |
| 10.9 | 0.71 | 0.92 | 1.04 | 1.73 | 2.43 | 3.01 | 1.312 | 0.912 | 100.74 | 14.9 |
| 11.0 | 0.92 | 1.12 | 1.51 | 1.69 | 2.12 | 2.52 | 1.342 | 0.787 | 87.69 | 12.1 |
| 11.1 | 1.09 | 1.58 | 1.69 | 1.67 | 1.88 | 2.78 | 1.417 | 0.744 | 83.70 | 11.3 |
| 11.2 | 1.25 | 1.98 | 1.61 | 1.71 | 2.15 | 2.90 | 1.481 | 0.761 | 86.34 | 12.0 |
| 11.3 | 1.24 | 1.87 | 1.39 | 1.89 | 2.20 | 2.82 | 1.457 | 0.790 | 90.44 | 12.6 |
| 11.4 | 1.27 | 1.86 | 1.54 | 1.62 | 2.27 | 2.52 | 1.449 | 0.738 | 85.25 | 11.4 |
| 11.5 | 1.49 | 2.11 | 1.91 | 1.55 | 1.81 | 2.58 | 1.506 | 0.657 | 76.62 | 10.3 |
| 11.6 | 1.79 | 2.75 | 2.15 | 1.46 | 2.40 | 2.85 | 1.642 | 0.682 | 80.21 | 11.7 |
| 11.7 | 2.28 | 2.20 | 2.23 | 1.66 | 2.89 | 3.12 | 1.678 | 0.762 | 90.31 | 13.4 |
| 11.8 | 2.39 | 1.97 | 2.01 | 2.11 | 2.60 | 3.56 | 1.674 | 0.824 | 98.55 | 14.5 |
| 11.9 | 2.37 | 2.07 | 1.50 | 2.25 | 2.61 | 4.13 | 1.668 | 0.897 | 108.22 | 15.9 |
| 12.0 | 2.64 | 2.17 | 0.65 | 2.79 | 2.83 | 3.98 | 1.658 | 0.964 | 117.23 | 18.0 |
| 12.1 | 2.27 | 1.94 | 0.36 | 3.36 | 2.86 | 3.13 | 1.580 | 0.986 | 120.96 | 18.2 |
| 12.2 | 1.80 | 1.53 | 0.54 | 3.52 | 2.90 | 3.00 | 1.531 | 1.026 | 126.85 | 18.3 |
| 12.3 | 1.65 | 1.45 | 0.74 | 3.84 | 2.49 | 2.99 | 1.523 | 1.020 | 127.14 | 17.8 |
| 12.4 | 0.34 | 1.85 | 0.37 | 3.72 | 2.33 | 3.19 | 1.423 | 1.082 | 135.95 | 19.8 |
| 12.5 | 0.24 | 2.07 | 0.20 | 2.83 | 2.17 | 2.69 | 1.329 | 0.965 | 122.29 | 18.0 |
| 12.6 | 0.62 | 2.74 | 0.36 | 2.77 | 2.41 | 2.38 | 1.423 | 0.885 | 113.02 | 16.7 |
| 12.7 | 0.86 | 2.75 | 0.48 | 3.03 | 3.38 | 2.32 | 1.513 | 0.961 | 123.75 | 17.8 |
| 12.8 | 0.44 | 2.19 | 0.76 | 3.06 | 4.35 | 2.45 | 1.517 | 1.084 | 140.59 | 19.8 |
| 12.9 | 0.11 | 1.14 | 0.59 | 2.59 | 4.25 | 2.26 | 1.361 | 1.114 | 145.64 | 20.4 |
| 13.0 | 0.52 | 0.99 | 0.92 | 2.57 | 3.11 | 2.37 | 1.344 | 0.998 | 131.56 | 17.2 |
| 13.1 | 0.21 | 1.52 | 0.80 | 2.48 | 3.23 | 2.53 | 1.362 | 1.008 | 133.79 | 18.1 |
| 13.2 | 0.36 | 1.27 | 0.78 | 2.38 | 3.54 | 2.63 | 1.373 | 1.039 | 139.01 | 18.5 |
| 13.3 | 0.04 | 0.82 | 0.32 | 2.38 | 3.40 | 2.66 | 1.271 | 1.106 | 149.09 | 20.7 |
| 13.4 | 0.17 | 0.95 | 0.34 | 1.89 | 3.17 | 2.24 | 1.218 | 0.999 | 135.62 | 18.2 |
| 13.5 | 0.36 | 0.62 | 0.40 | 1.63 | 3.25 | 2.10 | 1.190 | 0.977 | 133.73 | 17.2 |
| 13.6 | 0.73 | 0.49 | 0.52 | 1.82 | 3.11 | 1.94 | 1.213 | 0.944 | 130.19 | 15.9 |
| 13.7 | 0.92 | 0.46 | 0.81 | 2.00 | 2.75 | 1.83 | 1.233 | 0.889 | 123.47 | 14.5 |
| 13.8 | 0.45 | 0.37 | 0.93 | 2.34 | 2.65 | 2.16 | 1.233 | 0.966 | 135.15 | 16.8 |
| 13.9 | 0.43 | 0.53 | 0.76 | 1.76 | 2.28 | 2.02 | 1.156 | 0.872 | 122.91 | 14.6 |
| 14.0 | 0.62 | 0.72 | 0.94 | 1.86 | 2.23 | 2.01 | 1.211 | 0.840 | 119.13 | 13.5 |
| 14.1 | 0.71 | 1.19 | 1.04 | 1.82 | 2.29 | 2.18 | 1.283 | 0.817 | 116.75 | 12.8 |
| 14.2 | 0.66 | 0.96 | 0.91 | 1.91 | 2.64 | 2.22 | 1.275 | 0.886 | 127.47 | 14.5 |
| 14.3 | 0.63 | 0.85 | 0.95 | 1.86 | 2.53 | 2.02 | 1.244 | 0.858 | 124.42 | 13.8 |
| 14.4 | 0.58 | 0.54 | 1.14 | 1.64 | 2.58 | 2.20 | 1.229 | 0.871 | 127.09 | 14.3 |
| 14.5 | 0.94 | 0.69 | 1.29 | 1.78 | 2.39 | 2.38 | 1.296 | 0.842 | 123.77 | 13.4 |
| 14.6 | 0.79 | 0.66 | 1.31 | 1.93 | 2.41 | 2.78 | 1.316 | 0.902 | 133.40 | 14.9 |
| 14.7 | 0.82 | 0.82 | 0.69 | 1.80 | 2.32 | 3.02 | 1.280 | 0.929 | 138.36 | 15.3 |
| 14.8 | 1.05 | 0.75 | 0.61 | 1.97 | 2.44 | 2.88 | 1.297 | 0.938 | 140.71 | 15.7 |
| 14.9 | 1.10 | 0.70 | 0.38 | 2.25 | 2.38 | 2.93 | 1.293 | 0.974 | 147.09 | 16.7 |
| 15.0 | 0.31 | 0.70 | -0.51 | 2.52 | 2.29 | 2.77 | 1.162 | 1.086 | 165.17 | 20.9 |
| 15.1 | 0.50 | 0.95 | 0.00 | 1.78 | 2.24 | 1.84 | 1.117 | 0.874 | 133.78 | 15.6 |
| 15.2 | 0.68 | 1.17 | 0.52 | 2.20 | 2.50 | 2.28 | 1.273 | 0.913 | 140.68 | 15.4 |
| 15.3 | 0.48 | 0.80 | 0.40 | 1.96 | 2.77 | 2.48 | 1.231 | 0.976 | 151.32 | 17.0 |
| 15.4 | 0.65 | 0.58 | 0.06 | 1.95 | 2.70 | 2.65 | 1.205 | 1.010 | 157.70 | 18.1 |
| 15.5 | 0.79 | 0.50 | -0.05 | 2.16 | 2.71 | 2.42 | 1.200 | 1.013 | 159.10 | 18.5 |
| 16.0 | 0.19 | 0.15 | 0.07 | 1.89 | 2.43 | 1.92 | 1.055 | 0.988 | 160.17 | 18.8 |
| 16.5 | -0.41 | -0.05 | -0.23 | 1.85 | 2.15 | 1.69 | 0.916 | 1.035 | 173.03 | 23.0 |
| 17.0 | -0.22 | -0.22 | -0.06 | 1.15 | 1.92 | 1.24 | 0.799 | 0.898 | 154.79 | 21.2 |
| 17.5 | 0.11 | -0.18 | 0.06 | 1.19 | 1.42 | 1.18 | 0.795 | 0.796 | 141.21 | 17.5 |
| 18.0 | 0.31 | 0.17 | 0.14 | 0.94 | 1.32 | 0.89 | 0.800 | 0.657 | 119.93 | 13.0 |
| 18.5 | 0.52 | 0.35 | 0.56 | 0.93 | 0.94 | 0.97 | 0.878 | 0.541 | 101.46 | 8.2 |
| 19.0 | 0.58 | 0.79 | 0.65 | 1.15 | 1.01 | 1.04 | 0.984 | 0.543 | 104.58 | 7.0 |
| 19.5 | 0.19 | 0.77 | 0.22 | 1.04 | 1.54 | 1.40 | 0.942 | 0.704 | 139.22 | 12.5 |
| 20.0 | 0.24 | 0.07 | 0.29 | 0.95 | 1.58 | 0.98 | 0.834 | 0.701 | 142.19 | 13.3 |
| 20.5 | 0.38 | 0.51 | 0.32 | 0.83 | 1.45 | 0.97 | 0.883 | 0.613 | 127.30 | 10.1 |
| 21.0 | 0.43 | 0.21 | 0.13 | 0.88 | 1.41 | 0.94 | 0.826 | 0.651 | 138.50 | 12.2 |
| 21.5 | 0.52 | 0.06 | 0.36 | 0.89 | 1.19 | 0.78 | 0.812 | 0.587 | 127.96 | 10.6 |
| 22.0 | 0.41 | 0.08 | 0.57 | 0.93 | 1.09 | 0.82 | 0.827 | 0.573 | 127.85 | 10.1 |
| 22.5 | 0.44 | 0.13 | 0.54 | 0.81 | 0.81 | 0.86 | 0.798 | 0.518 | 118.13 | 9.4 |
| 23.0 | 0.38 | 0.35 | 0.58 | 0.83 | 0.87 | 0.90 | 0.839 | 0.515 | 120.16 | 8.2 |
| 23.5 | 0.51 | 0.48 | 0.35 | 0.85 | 0.93 | 1.02 | 0.862 | 0.543 | 129.31 | 8.4 |
| 24.0 | 0.27 | 0.26 | 0.33 | 0.87 | 0.99 | 0.84 | 0.784 | 0.573 | 139.33 | 10.7 |
| 24.5 | 0.46 | 0.23 | 0.41 | 0.81 | 0.99 | 0.90 | 0.818 | 0.549 | 136.26 | 9.3 |
| 25.0 | 0.21 | -0.10 | 0.16 | 0.73 | 0.85 | 0.69 | 0.653 | 0.580 | 147.00 | 15.0 |

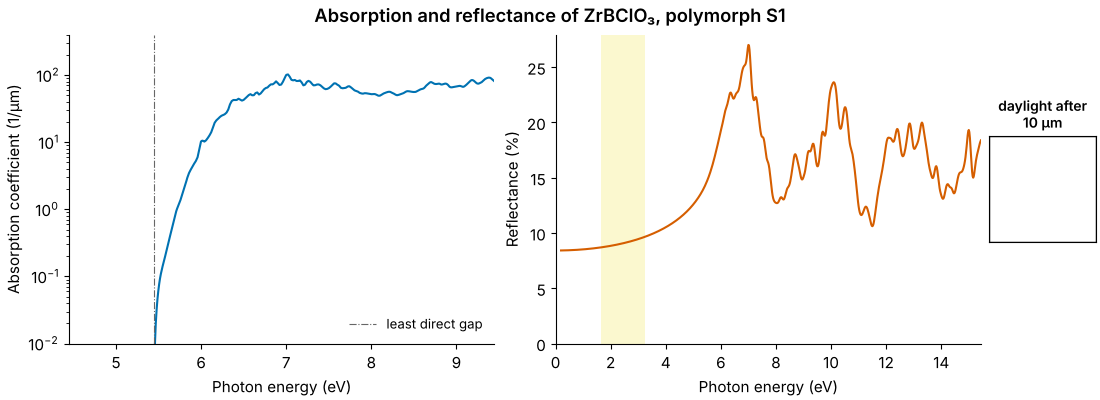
The absorption coefficient of the mean permittivity (left), and the reflectance face on as a mean over polarisations, smoothed by 0.05 eV (middle), moved up by 1.08 eV to HSE06's gap. Yellow marks the visible range. The square is the colour of daylight after 10 µm of the crystal, with no loss to reflection.

Daylight that has passed 10 µm of the crystal has the CIELAB coordinates L* 100, a* 0, b* 0, which is colourless. With no shift it has L* 100, a* 0, b* 0, which is colourless. Daylight and the eye are the CIE's standards, D65 and the observer of 1931.

These are the most prominent peaks of the mean ε₂ between bands below 15 eV, after smoothing by 0.1 eV. The shares are those of the transitions within 0.25 eV of each, by the shells on which they start and end.

| Energy (eV) | ε₂ | Largest shares |
| --- | --- | --- |
| 6.96 | 5.31 | O p → Zr d 54% and Cl p → Zr d 24% |
| 9.96 | 4.04 | O p → Zr d 46% and Cl p → Zr d 16% |
| 12.10 | 3.21 | O p → Zr d 26%, O p → O p 14% and O p → B p 9% |

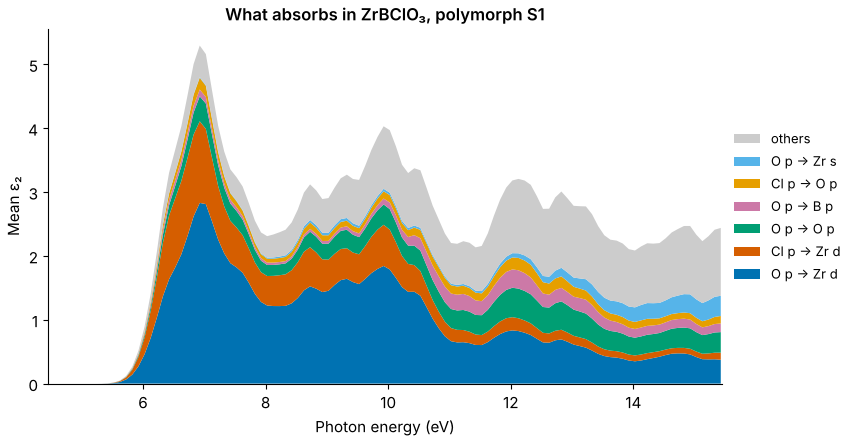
The mean ε₂, moved up by 1.08 eV to HSE06's gap, smoothed by 0.1 eV and split by the shells on which its transitions start and end. The shares are those at the coarser mesh's points, by the states' weights in the atoms' spheres.

### Energy loss and films

A fast electron loses energy in proportion to −Im(1/ε), which peaks at a plasmon, where ε₁ passes through zero. A peak at which ε₁ stays far from zero comes from transitions between bands, and the main plasmon can lie above the range shown. Local fields, which are left out, move such peaks, and transitions above 30 eV count here only by their static part. The curve is highest near the end of its range, and isn't reliable there, since local fields can damp such a rise strongly and the calculated bands are running out.

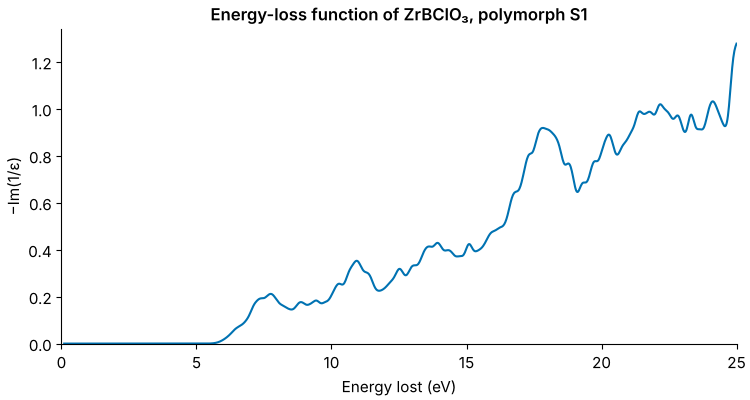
The loss function of the mean permittivity, as fast electrons would see it at small angles, moved up by 1.08 eV to HSE06's gap, smoothed by 0.1 eV.

| Peak (eV) | −Im(1/ε) | ε₁ there | ε₂ there |
| --- | --- | --- | --- |
| 17.82 | 0.92 | 0.17 | 1.06 |

A free-standing film of thickness d passes the share |(1 − r²) e^(iδ) / (1 − r² e^(2iδ))|² of the light, with r = (√ε − 1)/(√ε + 1) and δ = 2π √ε d/λ. The table gives it in %, for the mean permittivity.

| Wavelength (nm) | 50 nm | 200 nm | 1000 nm |
| --- | --- | --- | --- |
| 193 | 7.1 | 0.0 | 0.0 |
| 248 | 87.7 | 63.2 | 98.1 |
| 355 | 67.5 | 89.6 | 86.7 |
| 405 | 68.5 | 93.0 | 73.7 |
| 486 | 72.1 | 69.6 | 76.1 |
| 589 | 77.0 | 81.8 | 79.6 |
| 656 | 79.8 | 94.2 | 73.2 |
| 1064 | 90.2 | 77.9 | 71.8 |
| 1550 | 95.0 | 71.3 | 75.6 |
| 2500 | 98.0 | 79.8 | 71.7 |

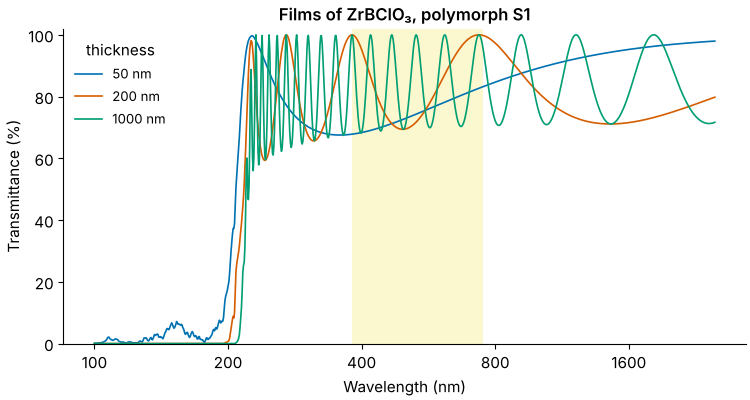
The transmittance of free-standing films of fine grains, with their interference fringes, moved up by 1.08 eV to HSE06's gap. Yellow marks the visible range.

### Refractive index

Under the gap the principal indices are the roots of the tensor's eigenvalues, and the birefringence is the greatest less the least. The lattice's part, which lowers the index in the infrared, is left out.

| Wavelength (nm) | Least | Middle | Greatest | Mean | Birefringence |
| --- | --- | --- | --- | --- | --- |
| 248 | 2.015 | 2.086 | 2.199 | 2.100 | 0.184 |
| 355 | 1.867 | 1.911 | 1.977 | 1.918 | 0.110 |
| 405 | 1.844 | 1.884 | 1.945 | 1.891 | 0.101 |
| 486 | 1.823 | 1.859 | 1.916 | 1.866 | 0.092 |
| 589 | 1.809 | 1.843 | 1.897 | 1.850 | 0.087 |
| 656 | 1.804 | 1.836 | 1.889 | 1.843 | 0.085 |
| 1064 | 1.790 | 1.820 | 1.870 | 1.827 | 0.080 |
| 1550 | 1.786 | 1.815 | 1.865 | 1.822 | 0.079 |
| 2500 | 1.783 | 1.813 | 1.862 | 1.819 | 0.078 |
| 5000 | 1.782 | 1.811 | 1.860 | 1.818 | 0.078 |

The Abbe number is (n₅₈₉ − 1)/(n₄₈₆ − n₆₅₆) = 0.8496/0.02316 = 37. Infrared phonons and excitons, which are missing, would both lower it.

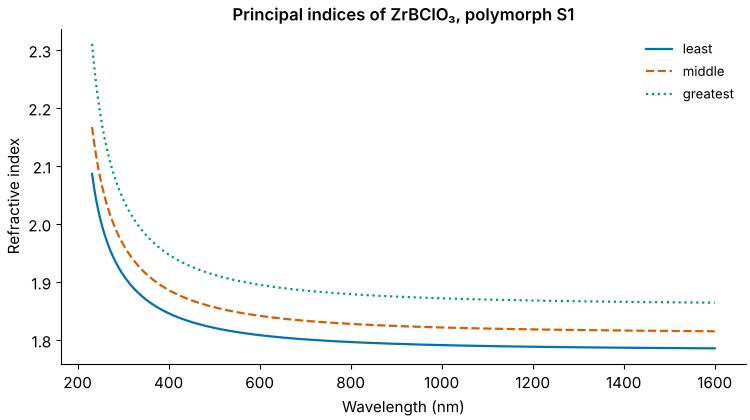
The three principal refractive indices where the crystal doesn't absorb by direct transitions, moved up by 1.08 eV to HSE06's gap. The lattice's part is left out.

Up to 4.09 eV the mean permittivity fits Sellmeier's form n² = 1.8792 + 1.4254 λ²/(λ² − 0.02639), with λ in µm, and misses by 2.7e-04 as a root mean square. From it come the group index, n − λ dn/dλ, and the dispersion of the group velocity, λ³/(2πc²) d²n/dλ². The lattice's part, which turns the dispersion negative in the infrared, is left out.

| Wavelength (nm) | Index | Group index | Dispersion (fs²/mm) |
| --- | --- | --- | --- |
| 355 | 1.919 | 2.168 | 615 |
| 405 | 1.892 | 2.064 | 454 |
| 486 | 1.867 | 1.975 | 321 |
| 589 | 1.850 | 1.919 | 236 |
| 656 | 1.843 | 1.897 | 202 |
| 1064 | 1.827 | 1.846 | 111 |
| 1550 | 1.822 | 1.831 | 73 |
| 2500 | 1.820 | 1.823 | 45 |

### Excitons

The gap is indirect, so this is the exciton between the two band edges, and not the one that light makes directly. The band structure's run gave the edges' curvatures along x, y and z, as inverse masses in units of the free electron's: 0.304, 1.092, 0.619 for holes and 0.493, 0.252, 0.446 for electrons. Their means are 0.672 and 0.397, so the reduced mass is μ = 1/(0.672 + 0.397) = 0.936. With the electronic permittivity ε = 3.30, the hydrogen model binds an exciton by 13.606 eV × μ/ε² = 1166 meV, at a radius of 0.529 Å × ε/μ = 1.9 Å. That radius is under 8 Å, the least at which the model is trusted here, so the number only says that the exciton is tightly bound.

### Error bars

Each value was found again from the coarser mesh's spectrum, and with the gap raised by its own error bar. Its error bar is the root of the sum of the two changes' squares. That covers the sampling of the Brillouin zone alone. The last column has each value with r²SCAN+rVV10's own gap, and so shows how much it hangs on the functional. Neither covers excitons, local fields or the lattice's motion.

|  | Finer mesh | Coarser mesh | Gap raised by its error bar | ± | With no shift |
| --- | --- | --- | --- | --- | --- |
| Mean electronic permittivity after the shift | 3.304 | 3.305 | 3.302 | 0.002 | 3.576 |
| Least principal permittivity | 3.176 | 3.176 | 3.174 | 0.002 | 3.414 |
| Greatest principal permittivity | 3.458 | 3.457 | 3.456 | 0.003 | 3.763 |
| Mean index at 589 nm | 1.8496 | 1.8498 | 1.8489 | 0.0007 | 1.9394 |
| Birefringence at 589 nm without local fields | 0.0872 | 0.0869 | 0.0870 | 0.0003 | 0.1087 |
| Abbe number | 36.7 | 36.7 | 36.8 | 0.1 | 25.5 |
| Energy at which absorption first reaches 1 per µm (eV) | 5.715 | 5.728 | 5.725 | 0.016 | 4.670 |
| Absorption 0.5 eV above the least direct gap (1/µm) | 5.55 | 7.25 | 5.49 | 1.70 | 4.45 |
| Absorption 1 eV above the least direct gap (1/µm) | 43.99 | 40.78 | 43.98 | 3.22 | 36.46 |
| Reflectance at 589 nm (%) | 8.89 | 8.89 | 8.88 | 0.01 | 10.21 |

The error bar of HSE06's gaps is the 0.0101 eV between its two meshes, and covers the mesh alone.

### More bands



### Limits

The least gap is 0.10 eV under the least direct one, and absorption between the two, which needs a phonon, is left out.

The shift rests on HSE06. Another hybrid can give another gap, which the error bars don't cover.

The exciton's radius is too small for the hydrogen model, so its binding is only a rough size.

Local fields differ between the axes, so they can change the birefringence by far more than its error bar here. A self-consistent response to a field includes them, and this spectrum doesn't.

Further known sources of error: the limited number of empty bands.
